# Absorption with the atoms in motion: RbCu2BO3, polymorph S3

The nominal charges in RbCu2BO3 are Rb +1, Cu +1, B +3 and O -2.

## Absorption with the atoms in motion, of RbCu2BO3 in polymorph S3

Structure: S3 (C2221), 28 atoms

Displacing a supercell's atoms lets light drive transitions that the static crystal forbids, by momentum or by symmetry, and it shifts and smears the allowed ones. So the independent-particle spectrum of the main supercell of 112 atoms, from the calculation of the gap against temperature, is compared at rest and as displaced for 300 K. Each is VASP's, in r²SCAN+rVV10 at the held density, on a 3×3×3 mesh of 14 distinct wave vectors, with Gaussians of 0.1 eV. It is used up to 5.84 eV, within which the empty bands cover every transition. The density comes from one wave vector and the mesh need not have the crystal's symmetry, so directions that should be alike can differ a little.

### At rest

The least gap on the mesh is 1.8444 eV. VASP printed these diagonal components:

```
  frequency dependent IMAGINARY DIELECTRIC FUNCTION (independent particle, no local field effects) density-density
     E(ev)      X         Y         Z
    1.500000    0.000000    0.000000    0.000000
    1.600000    0.000002    0.000000    0.000000
    1.700000    0.000099    0.000000    0.000000
    1.800000    0.000654    0.000003    0.000008
    1.900000    0.000863    0.000150    0.000534
    2.000000    0.002538    0.001219    0.005777
    2.100000    0.003835    0.001939    0.010335
    2.200000    0.002338    0.002131    0.005820
    2.300000    0.008940    0.005075    0.012936
    2.400000    0.043418    0.007840    0.043651
    2.500000    0.088583    0.017714    0.066205
    2.600000    0.113994    0.052774    0.093146
    2.700000    0.209772    0.151421    0.182616
    2.800000    0.239512    0.297751    0.379599
    2.900000    0.395930    0.489108    0.723732
    3.000000    0.667912    0.590048    1.299024
    3.100000    0.844867    0.587253    3.398055
    3.200000    1.707325    0.561939    6.166642
    3.300000    2.584785    0.565973    5.367420
    3.400000    2.646823    0.643115    3.961183
    3.500000    2.836196    0.769098    3.962983
    3.600000    3.400157    1.037818    3.769171
    3.700000    3.675332    1.501713    3.268881
    3.800000    3.926086    1.790123    2.731495
    3.900000    3.884752    1.803651    3.560666
    4.000000    4.238041    2.341010    4.007852
    4.100000    3.705483    2.662086    3.774677
    4.200000    2.883733    2.261028    3.355607
    4.300000    2.927751    2.127021    2.693437
    4.400000    3.075117    2.296417    2.717120
    4.500000    3.149127    2.116000    2.730638
    4.600000    3.976670    2.087962    2.556506
    4.700000    4.569851    2.437753    2.489477
    4.800000    3.919802    2.673783    2.516663
    4.900000    3.625232    2.599671    2.825940
    5.000000    3.486488    2.513510    2.912623
    5.100000    3.171912    2.380779    2.744765
    5.200000    3.398080    2.438182    2.478949
    5.300000    3.055491    2.459908    2.292720
    5.400000    2.629933    2.359042    2.376282
    5.500000    2.497977    2.272767    2.547874
    5.600000    2.515256    2.166591    2.609726
    5.700000    2.130809    2.452347    2.820712
    5.800000    1.921356    2.705527    2.921822
```

### At 300 K, pattern 1, forward

The least gap on the mesh is 1.7264 eV. VASP printed these diagonal components:

```
  frequency dependent IMAGINARY DIELECTRIC FUNCTION (independent particle, no local field effects) density-density
     E(ev)      X         Y         Z
    1.500000    0.000010    0.000000    0.000000
    1.600000    0.000324    0.000004    0.000014
    1.700000    0.001556    0.000036    0.000097
    1.800000    0.002794    0.000587    0.001168
    1.900000    0.008186    0.002623    0.006090
    2.000000    0.007847    0.004537    0.008226
    2.100000    0.009094    0.010385    0.017601
    2.200000    0.018529    0.016585    0.038825
    2.300000    0.040628    0.029712    0.057919
    2.400000    0.093635    0.056908    0.092113
    2.500000    0.176863    0.090427    0.149065
    2.600000    0.268268    0.134265    0.223107
    2.700000    0.374551    0.210645    0.345795
    2.800000    0.555359    0.333032    0.591817
    2.900000    0.845548    0.485021    1.021415
    3.000000    1.167781    0.616167    1.723719
    3.100000    1.712496    0.708402    2.789195
    3.200000    2.357637    0.783186    3.983033
    3.300000    2.755351    0.856012    4.308725
    3.400000    2.824017    0.990647    4.046580
    3.500000    2.998381    1.188939    3.971177
    3.600000    3.228496    1.407565    3.744364
    3.700000    3.325908    1.639451    3.290039
    3.800000    3.346456    1.871785    3.229337
    3.900000    3.338359    2.032001    3.392055
    4.000000    3.338429    2.209543    3.469943
    4.100000    3.213212    2.315430    3.391558
    4.200000    3.038920    2.334510    3.286523
    4.300000    3.056384    2.300741    3.141115
    4.400000    3.238619    2.302155    3.008691
    4.500000    3.595517    2.351193    2.899742
    4.600000    3.847074    2.428599    2.762933
    4.700000    3.869032    2.516317    2.681142
    4.800000    3.684773    2.546338    2.712276
    4.900000    3.377372    2.479949    2.734100
    5.000000    3.374023    2.414422    2.725553
    5.100000    3.375148    2.358603    2.721031
    5.200000    3.251474    2.327740    2.718734
    5.300000    3.047198    2.389656    2.685383
    5.400000    2.738581    2.488893    2.637872
    5.500000    2.497657    2.605301    2.654132
    5.600000    2.360678    2.757718    2.750942
    5.700000    2.262995    2.893233    2.706655
    5.800000    2.202722    3.020418    2.691756
```

### At 300 K, pattern 1, reversed

The least gap on the mesh is 1.7424 eV. VASP printed these diagonal components:

```
  frequency dependent IMAGINARY DIELECTRIC FUNCTION (independent particle, no local field effects) density-density
     E(ev)      X         Y         Z
    1.500000    0.000001    0.000000    0.000001
    1.600000    0.000053    0.000007    0.000026
    1.700000    0.000347    0.000060    0.000213
    1.800000    0.000694    0.000558    0.001745
    1.900000    0.002159    0.002529    0.008714
    2.000000    0.004148    0.005478    0.014220
    2.100000    0.008772    0.012078    0.022336
    2.200000    0.022485    0.017736    0.038510
    2.300000    0.062930    0.027953    0.072487
    2.400000    0.102331    0.048251    0.109461
    2.500000    0.144605    0.095500    0.169121
    2.600000    0.215928    0.178285    0.306438
    2.700000    0.310276    0.302175    0.543743
    2.800000    0.434424    0.383390    0.856185
    2.900000    0.660983    0.459839    1.355338
    3.000000    0.933355    0.526381    2.440574
    3.100000    1.367817    0.569754    3.847763
    3.200000    1.979152    0.638693    4.463184
    3.300000    2.456074    0.736263    4.481368
    3.400000    2.801425    0.853428    4.203601
    3.500000    3.075684    1.018211    3.906097
    3.600000    3.373199    1.266962    3.576749
    3.700000    3.503375    1.515076    3.462103
    3.800000    3.459478    1.747414    3.414672
    3.900000    3.419340    1.951249    3.510362
    4.000000    3.435088    2.089642    3.620905
    4.100000    3.360881    2.241226    3.517598
    4.200000    3.104406    2.347959    3.262698
    4.300000    2.986179    2.390234    3.059885
    4.400000    3.105857    2.413858    2.921357
    4.500000    3.435302    2.377422    2.806876
    4.600000    3.683431    2.347524    2.767860
    4.700000    3.721654    2.424921    2.701853
    4.800000    3.654911    2.468601    2.699044
    4.900000    3.561641    2.512742    2.696904
    5.000000    3.446234    2.541042    2.682505
    5.100000    3.178430    2.561542    2.706892
    5.200000    2.928603    2.597038    2.614141
    5.300000    2.711358    2.594793    2.569999
    5.400000    2.565815    2.592476    2.657456
    5.500000    2.445757    2.583615    2.751791
    5.600000    2.347085    2.708264    2.792913
    5.700000    2.255448    2.763753    2.761288
    5.800000    2.191930    2.841767    2.653620
```

### At 300 K, pattern 2, forward

The least gap on the mesh is 1.7021 eV. VASP printed these diagonal components:

```
  frequency dependent IMAGINARY DIELECTRIC FUNCTION (independent particle, no local field effects) density-density
     E(ev)      X         Y         Z
    1.500000    0.000034    0.000002    0.000005
    1.600000    0.000703    0.000041    0.000110
    1.700000    0.002316    0.000198    0.000508
    1.800000    0.006060    0.001451    0.003599
    1.900000    0.013471    0.004710    0.010123
    2.000000    0.010716    0.011846    0.015870
    2.100000    0.012729    0.018383    0.041841
    2.200000    0.027505    0.023374    0.068162
    2.300000    0.062931    0.040445    0.087159
    2.400000    0.107474    0.074631    0.128936
    2.500000    0.198430    0.130940    0.210386
    2.600000    0.351595    0.202413    0.353636
    2.700000    0.468140    0.282850    0.594659
    2.800000    0.649603    0.415167    0.997483
    2.900000    0.988892    0.511542    1.609179
    3.000000    1.312739    0.562060    2.598096
    3.100000    1.569938    0.617767    3.934764
    3.200000    1.831682    0.692836    4.778537
    3.300000    2.242570    0.842117    4.596848
    3.400000    2.705985    1.021204    4.311139
    3.500000    3.011944    1.192076    3.714448
    3.600000    3.066675    1.366605    3.146039
    3.700000    3.122474    1.615764    3.088148
    3.800000    3.317520    1.937676    3.222184
    3.900000    3.434642    2.241461    3.431663
    4.000000    3.278027    2.317105    3.519915
    4.100000    3.173753    2.261600    3.460622
    4.200000    3.067473    2.238575    3.143175
    4.300000    3.002937    2.253790    2.942971
    4.400000    3.082204    2.369584    2.898060
    4.500000    3.297086    2.424565    2.814525
    4.600000    3.525662    2.391944    2.631746
    4.700000    3.643902    2.437247    2.555968
    4.800000    3.663704    2.484962    2.555310
    4.900000    3.803459    2.497390    2.630872
    5.000000    3.855085    2.490713    2.661563
    5.100000    3.568523    2.489733    2.622593
    5.200000    3.232339    2.467146    2.610712
    5.300000    3.006114    2.452898    2.637104
    5.400000    2.729674    2.498313    2.633512
    5.500000    2.422405    2.665597    2.656844
    5.600000    2.224036    2.839684    2.738185
    5.700000    2.117099    2.873631    2.763535
    5.800000    2.064968    2.898470    2.673526
```

### At 300 K, pattern 2, reversed

The least gap on the mesh is 1.7064 eV. VASP printed these diagonal components:

```
  frequency dependent IMAGINARY DIELECTRIC FUNCTION (independent particle, no local field effects) density-density
     E(ev)      X         Y         Z
    1.500000    0.000000    0.000000    0.000014
    1.600000    0.000006    0.000004    0.000328
    1.700000    0.000053    0.000092    0.001421
    1.800000    0.000526    0.001126    0.006763
    1.900000    0.001701    0.002893    0.016009
    2.000000    0.007045    0.005503    0.016474
    2.100000    0.021401    0.012014    0.029412
    2.200000    0.043858    0.020536    0.056663
    2.300000    0.087952    0.032552    0.086728
    2.400000    0.162219    0.053944    0.122082
    2.500000    0.261691    0.094444    0.198653
    2.600000    0.358959    0.177898    0.310239
    2.700000    0.469340    0.308177    0.473479
    2.800000    0.640269    0.455826    0.707044
    2.900000    0.907904    0.530607    1.018079
    3.000000    1.271166    0.547985    1.624959
    3.100000    1.722451    0.600775    2.656568
    3.200000    2.183609    0.706895    4.117049
    3.300000    2.443134    0.807922    4.421098
    3.400000    2.637336    0.940039    3.999343
    3.500000    2.913923    1.118182    3.719742
    3.600000    3.200427    1.310823    3.530237
    3.700000    3.293909    1.556554    3.467341
    3.800000    3.267871    1.775180    3.593645
    3.900000    3.301332    1.987663    3.705771
    4.000000    3.321758    2.297309    3.575489
    4.100000    3.322032    2.483054    3.514522
    4.200000    3.195431    2.462088    3.355974
    4.300000    3.130936    2.366469    3.117878
    4.400000    3.271834    2.318756    2.839971
    4.500000    3.628196    2.315068    2.708766
    4.600000    3.744114    2.366761    2.801660
    4.700000    3.635417    2.424142    2.899243
    4.800000    3.511993    2.461913    2.929045
    4.900000    3.292789    2.478275    2.928733
    5.000000    3.179370    2.467575    2.899775
    5.100000    3.107791    2.514683    2.839630
    5.200000    2.947285    2.542182    2.737724
    5.300000    2.847642    2.547186    2.691982
    5.400000    2.734930    2.574510    2.705020
    5.500000    2.507418    2.608901    2.729587
    5.600000    2.365742    2.639483    2.750601
    5.700000    2.247522    2.753309    2.698015
    5.800000    2.140229    2.815470    2.605776
```

### The onset and the weight

VASP's data file has the same curves more finely. Averaged over the three directions, over steps of 0.02 eV, and over each pair of arrangements, they are:

```
E (eV), at rest, pattern 1, pattern 2
1.56 0.0000 0.0000 0.0001
1.58 0.0000 0.0000 0.0001
1.60 0.0000 0.0001 0.0002
1.62 0.0000 0.0001 0.0003
1.64 0.0000 0.0002 0.0004
1.66 0.0000 0.0002 0.0005
1.68 0.0000 0.0003 0.0006
1.70 0.0000 0.0004 0.0008
1.72 0.0001 0.0005 0.0010
1.74 0.0001 0.0005 0.0012
1.76 0.0001 0.0007 0.0017
1.78 0.0002 0.0009 0.0024
1.80 0.0002 0.0013 0.0033
1.82 0.0003 0.0018 0.0043
1.84 0.0003 0.0025 0.0055
1.86 0.0003 0.0033 0.0066
1.88 0.0004 0.0042 0.0075
1.90 0.0005 0.0050 0.0081
1.92 0.0008 0.0057 0.0086
1.94 0.0011 0.0062 0.0089
1.96 0.0017 0.0066 0.0093
1.98 0.0024 0.0070 0.0101
2.00 0.0032 0.0074 0.0113
2.02 0.0040 0.0081 0.0129
2.04 0.0047 0.0090 0.0149
2.06 0.0053 0.0103 0.0173
2.08 0.0055 0.0117 0.0199
2.10 0.0053 0.0134 0.0226
2.12 0.0050 0.0152 0.0257
2.14 0.0045 0.0173 0.0289
2.16 0.0039 0.0196 0.0323
2.18 0.0036 0.0223 0.0360
2.20 0.0034 0.0255 0.0400
2.22 0.0037 0.0291 0.0444
2.24 0.0044 0.0333 0.0491
2.26 0.0055 0.0380 0.0543
2.28 0.0070 0.0431 0.0601
2.30 0.0090 0.0486 0.0663
2.32 0.0117 0.0546 0.0732
2.34 0.0152 0.0610 0.0807
2.36 0.0197 0.0679 0.0889
2.38 0.0252 0.0755 0.0980
2.40 0.0317 0.0838 0.1083
2.42 0.0385 0.0929 0.1199
2.44 0.0450 0.1028 0.1331
2.46 0.0505 0.1135 0.1479
2.48 0.0547 0.1251 0.1644
2.50 0.0575 0.1377 0.1825
2.52 0.0596 0.1513 0.2021
2.54 0.0624 0.1663 0.2231
2.56 0.0672 0.1828 0.2452
2.58 0.0751 0.2010 0.2684
2.60 0.0869 0.2212 0.2925
2.62 0.1024 0.2432 0.3176
2.64 0.1207 0.2672 0.3438
2.66 0.1408 0.2927 0.3714
2.68 0.1612 0.3196 0.4010
2.70 0.1812 0.3480 0.4330
2.72 0.2010 0.3779 0.4681
2.74 0.2216 0.4099 0.5067
2.76 0.2447 0.4447 0.5491
2.78 0.2724 0.4832 0.5951
2.80 0.3060 0.5260 0.6444
2.82 0.3458 0.5732 0.6964
2.84 0.3906 0.6247 0.7505
2.86 0.4385 0.6805 0.8068
2.88 0.4873 0.7405 0.8657
2.90 0.5363 0.8050 0.9280
2.92 0.5863 0.8751 0.9949
2.94 0.6396 0.9520 1.0674
2.96 0.6996 1.0372 1.1458
2.98 0.7697 1.1315 1.2301
3.00 0.8534 1.2352 1.3198
3.02 0.9540 1.3470 1.4148
3.04 1.0757 1.4652 1.5152
3.06 1.2233 1.5870 1.6213
3.08 1.4015 1.7101 1.7334
3.10 1.6120 1.8324 1.8506
3.12 1.8513 1.9521 1.9704
3.14 2.1095 2.0675 2.0889
3.16 2.3693 2.1768 2.2007
3.18 2.6095 2.2774 2.3005
3.20 2.8081 2.3666 2.3839
3.22 2.9469 2.4421 2.4490
3.24 3.0150 2.5024 2.4959
3.26 3.0114 2.5476 2.5271
3.28 2.9461 2.5788 2.5466
3.30 2.8383 2.5984 2.5587
3.32 2.7125 2.6091 2.5673
3.34 2.5934 2.6138 2.5752
3.36 2.4999 2.6155 2.5839
3.38 2.4418 2.6168 2.5933
3.40 2.4188 2.6202 2.6024
3.42 2.4228 2.6272 2.6100
3.44 2.4427 2.6386 2.6149
3.46 2.4687 2.6542 2.6166
3.48 2.4954 2.6729 2.6152
3.50 2.5230 2.6931 2.6117
3.52 2.5543 2.7127 2.6071
3.54 2.5924 2.7305 2.6027
3.56 2.6377 2.7453 2.5999
3.58 2.6872 2.7571 2.5999
3.60 2.7352 2.7661 2.6038
3.62 2.7758 2.7728 2.6122
3.64 2.8045 2.7778 2.6256
3.66 2.8194 2.7818 2.6437
3.68 2.8218 2.7853 2.6657
3.70 2.8150 2.7894 2.6908
3.72 2.8039 2.7951 2.7184
3.74 2.7938 2.8033 2.7482
3.76 2.7899 2.8145 2.7805
3.78 2.7966 2.8285 2.8153
3.80 2.8168 2.8450 2.8524
3.82 2.8507 2.8629 2.8908
3.84 2.8966 2.8818 2.9285
3.86 2.9515 2.9011 2.9633
3.88 3.0137 2.9208 2.9932
3.90 3.0837 2.9406 3.0167
3.92 3.1632 2.9604 3.0332
3.94 3.2533 2.9799 3.0433
3.96 3.3508 2.9982 3.0486
3.98 3.4467 3.0144 3.0508
4.00 3.5271 3.0269 3.0516
4.02 3.5770 3.0348 3.0520
4.04 3.5862 3.0368 3.0519
4.06 3.5517 3.0326 3.0503
4.08 3.4791 3.0222 3.0454
4.10 3.3799 3.0064 3.0356
4.12 3.2669 2.9864 3.0197
4.14 3.1506 2.9639 2.9978
4.16 3.0378 2.9404 2.9710
4.18 2.9316 2.9175 2.9411
4.20 2.8341 2.8960 2.9106
4.22 2.7480 2.8765 2.8814
4.24 2.6770 2.8593 2.8553
4.26 2.6246 2.8444 2.8333
4.28 2.5936 2.8320 2.8158
4.30 2.5839 2.8226 2.8028
4.32 2.5928 2.8167 2.7941
4.34 2.6153 2.8146 2.7894
4.36 2.6446 2.8166 2.7884
4.38 2.6736 2.8225 2.7910
4.40 2.6955 2.8320 2.7970
4.42 2.7058 2.8443 2.8062
4.44 2.7037 2.8590 2.8186
4.46 2.6918 2.8755 2.8332
4.48 2.6766 2.8931 2.8491
4.50 2.6661 2.9110 2.8646
4.52 2.6681 2.9281 2.8785
4.54 2.6890 2.9436 2.8898
4.56 2.7316 2.9564 2.8984
4.58 2.7951 2.9661 2.9049
4.60 2.8741 2.9728 2.9103
4.62 2.9597 2.9771 2.9153
4.64 3.0404 2.9800 2.9204
4.66 3.1056 2.9823 2.9253
4.68 3.1478 2.9843 2.9295
4.70 3.1642 2.9857 2.9325
4.72 3.1578 2.9860 2.9342
4.74 3.1348 2.9841 2.9347
4.76 3.1027 2.9794 2.9346
4.78 3.0684 2.9716 2.9344
4.80 3.0372 2.9608 2.9345
4.82 3.0130 2.9479 2.9351
4.84 2.9986 2.9337 2.9361
4.86 2.9955 2.9193 2.9372
4.88 3.0029 2.9058 2.9381
4.90 3.0170 2.8939 2.9385
4.92 3.0313 2.8843 2.9382
4.94 3.0382 2.8771 2.9370
4.96 3.0314 2.8719 2.9346
4.98 3.0083 2.8679 2.9310
5.00 2.9703 2.8639 2.9256
5.02 2.9227 2.8587 2.9178
5.04 2.8726 2.8514 2.9073
5.06 2.8268 2.8417 2.8935
5.08 2.7906 2.8301 2.8766
5.10 2.7666 2.8169 2.8570
5.12 2.7553 2.8027 2.8359
5.14 2.7549 2.7878 2.8143
5.16 2.7613 2.7722 2.7933
5.18 2.7688 2.7561 2.7738
5.20 2.7710 2.7396 2.7564
5.22 2.7621 2.7231 2.7413
5.24 2.7388 2.7072 2.7283
5.26 2.7014 2.6923 2.7170
5.28 2.6540 2.6787 2.7068
5.30 2.6029 2.6665 2.6971
5.32 2.5551 2.6554 2.6875
5.34 2.5157 2.6448 2.6776
5.36 2.4868 2.6345 2.6674
5.38 2.4676 2.6240 2.6568
5.40 2.4553 2.6136 2.6460
5.42 2.4475 2.6038 2.6351
5.44 2.4422 2.5958 2.6243
5.46 2.4392 2.5904 2.6142
5.48 2.4383 2.5884 2.6054
5.50 2.4396 2.5899 2.5986
5.52 2.4417 2.5945 2.5941
5.54 2.4427 2.6011 2.5920
5.56 2.4411 2.6083 2.5917
5.58 2.4365 2.6149 2.5923
5.60 2.4306 2.6194 2.5929
5.62 2.4265 2.6212 2.5926
5.64 2.4273 2.6202 2.5909
5.66 2.4352 2.6168 2.5874
5.68 2.4496 2.6121 2.5822
5.70 2.4679 2.6073 2.5754
5.72 2.4860 2.6034 2.5676
5.74 2.5002 2.6010 2.5591
5.76 2.5090 2.6001 2.5503
5.78 2.5133 2.6001 2.5416
5.80 2.5164 2.6003 2.5331
5.82 2.5218 2.5999 2.5252
```

Each is summed from zero, a row standing for 0.01 eV on either side, and the table gives the photon energy by which the area reaches each value. Areas are used since the mesh leaves spikes in the curve itself.

| Area under ε₂ from zero (eV) | Reached at rest by (eV) | At 300 K, pattern 1 (eV) | At 300 K, pattern 2 (eV) | Shift (meV) |
| --- | --- | --- | --- | --- |
| 0.01 | 2.531 | 2.345 | 2.273 | −222 ± 36 |
| 0.03 | 2.711 | 2.534 | 2.474 | −207 ± 30 |
| 0.1 | 2.912 | 2.772 | 2.714 | −169 ± 29 |
| 0.3 | 3.113 | 3.016 | 2.971 | −119 ± 22 |
| 1 | 3.378 | 3.340 | 3.317 | −50 ± 11 |
| 3 | 4.071 | 4.052 | 4.041 | −24 ± 5 |

The area in each window, in eV, shows how the motion changes the absorption there.

| Window (eV) | At rest | At 300 K |
| --- | --- | --- |
| 1.5 to 2.0 | 0.0002 | 0.0014 ± 0.0004 |
| 2.0 to 2.5 | 0.0079 | 0.0283 ± 0.0044 |
| 2.5 to 3.0 | 0.1530 | 0.2784 ± 0.0236 |
| 3.0 to 3.5 | 1.1391 | 1.1409 ± 0.0008 |
| 3.5 to 4.0 | 1.4456 | 1.4099 ± 0.0106 |
| 4.0 to 4.5 | 1.4624 | 1.4510 ± 0.0013 |
| 4.5 to 5.0 | 1.4926 | 1.4665 ± 0.0045 |
| 5.0 to 5.5 | 1.3280 | 1.3640 ± 0.0079 |

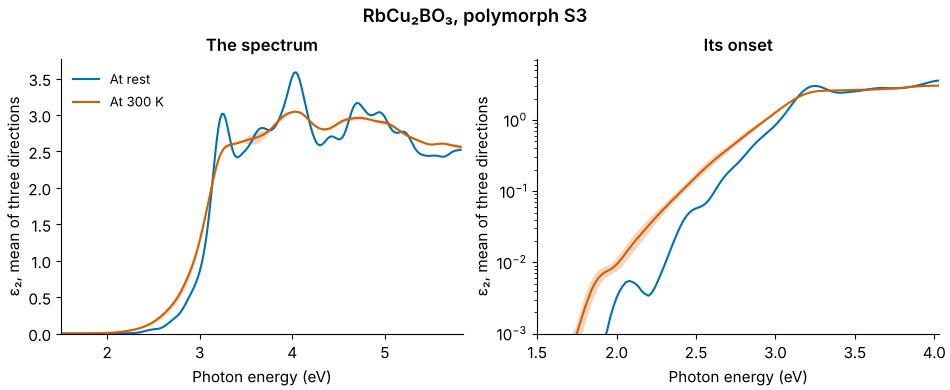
The imaginary part of the permittivity in a supercell of 112 atoms, at rest and displaced as at 300 K, on a linear and a logarithmic scale. The shading spans the two pairs of arrangements. Both curves have the same Gaussian smearing of 0.1 eV.

### Limits

The mesh's least gap at rest is 1.84 eV, against 1.84 eV at the wave vectors where the gap's shift is followed. A mesh this coarse can leave false peaks in either curve, and no finer one was tried.

The smallest areas can follow the smearing's tail and each arrangement's outermost levels, whose least gaps on the mesh are 1.73, 1.74, 1.70 and 1.71 eV. Those depend on the supercell's size, so these shifts aren't the gap's.

Electrons and holes don't interact, the gap is that of r²SCAN+rVV10, and spin–orbit coupling, thermal expansion and polar waves longer than the supercell are left out.

The bars are half the difference between two pairs of arrangements, and at least one in the last digit. They cover sampling alone, and two pairs can agree by chance.

The displacements are those of PET-MAD's harmonic phonons, and DFT's restoring work on them is 1.01 times the harmonic one.

### Wall time and hardware

VASP, r²SCAN+rVV10, self-consistent density and optical spectrum of a supercell of 112 atoms: a median of 126 min of wall time each (105 to 245 over 5 runs, to the nearest minute), on 60 virtual x86-64 CPUs of shared hosts, with one rank on each or on every other one
